# Inelastic neutron scattering: Ba4SnW3O14, polymorph S1

The nominal charges in Ba4SnW3O14 are Ba +2, Sn +2, W +6 and O -2.

The phonons here are calculated in the learned interatomic potential that was used for the structure search.

A neutron that creates a phonon loses that phonon's energy, so the scattering at each momentum transfer Q maps the spectrum. For one mode of angular frequency ω and eigenvector e, the strength is |Σ b·exp(−Q·U·Q/2)·(Q·e)/√m|²·(n + 1)·ħ/(2ω). Σ runs over the primitive cell's N atoms, b is the natural element's coherent scattering length in pymatgen's table, U the atom's mean square displacement, m its mass and n the mode's occupation. The dynamical matrix is taken at Q with the atoms' positions in its phases, so e already holds the phase factor through which the atoms interfere. S(Q, E) is the sum of the strengths in an energy bin, averaged over the directions of Q, and divided by N and by the bin's width. Modes under 0.1 THz are left out.

## Polymorph S1

The phonons are the learned potential's, from a supercell of 2728 atoms. In each of 40 shells of Q, 0.25 1/Å thick, 100 vectors were drawn at random. The table gives S(Q, E) in thousandths of fm² per meV and atom, averaged over ranges of Q in 1/Å. Empty rows are skipped. Below the optical modes the scattering comes from few of the vectors, and is the least sure. Warming fills the low modes, but its thermal factor also weakens every one-phonon line, so the warm spectrum can lie under the cold one at high energies.

| Energy (meV) | 20 K, Q 0 to 2 | 20 K, Q 2 to 4 | 20 K, Q 4 to 6 | 20 K, Q 6 to 8 | 20 K, Q 8 to 10 | 300 K, Q 2 to 10 |
| --- | --- | --- | --- | --- | --- | --- |
| 0.0 to 2.6 | 0.3 | 2.2 | 9.3 | 28.6 | 26.0 | 109.4 |
| 2.6 to 5.2 | 0.8 | 11.6 | 22.4 | 57.1 | 71.8 | 174.3 |
| 5.2 to 7.8 | 1.5 | 19.2 | 62.3 | 93.4 | 142.7 | 231.0 |
| 7.8 to 10.4 | 1.8 | 23.0 | 61.9 | 113.7 | 160.8 | 200.8 |
| 10.4 to 13.0 | 1.7 | 19.0 | 52.0 | 86.8 | 128.8 | 130.3 |
| 13.0 to 15.6 | 1.8 | 19.7 | 51.0 | 93.5 | 130.9 | 114.4 |
| 15.6 to 18.3 | 1.2 | 15.0 | 39.1 | 66.9 | 100.1 | 75.2 |
| 18.3 to 20.9 | 1.5 | 17.4 | 48.9 | 83.3 | 116.6 | 83.4 |
| 20.9 to 23.5 | 1.4 | 15.0 | 39.8 | 69.4 | 99.1 | 64.4 |
| 23.5 to 26.1 | 0.8 | 11.4 | 32.7 | 52.5 | 77.9 | 46.4 |
| 26.1 to 28.7 | 0.9 | 11.1 | 26.3 | 48.1 | 69.3 | 38.8 |
| 28.7 to 31.3 | 0.8 | 11.1 | 28.1 | 49.2 | 69.5 | 37.8 |
| 31.3 to 33.9 | 1.5 | 15.5 | 39.0 | 66.9 | 99.3 | 50.8 |
| 33.9 to 36.5 | 1.3 | 11.4 | 28.1 | 50.6 | 73.5 | 36.1 |
| 36.5 to 39.1 | 1.3 | 10.9 | 27.9 | 49.6 | 70.6 | 33.8 |
| 39.1 to 41.7 | 1.5 | 10.9 | 26.4 | 48.1 | 69.5 | 32.3 |
| 41.7 to 44.3 | 1.4 | 9.2 | 22.7 | 41.2 | 61.8 | 27.3 |
| 44.3 to 46.9 | 1.5 | 8.4 | 20.7 | 38.1 | 54.7 | 24.3 |
| 46.9 to 49.5 | 1.9 | 9.7 | 23.3 | 43.2 | 62.5 | 27.3 |
| 49.5 to 52.1 | 2.4 | 11.6 | 29.2 | 53.3 | 74.1 | 33.0 |
| 52.1 to 54.8 | 1.6 | 6.3 | 16.8 | 28.6 | 43.9 | 18.3 |
| 54.8 to 57.4 | 0.9 | 4.0 | 9.6 | 17.4 | 26.3 | 10.9 |
| 57.4 to 60.0 | 0.8 | 3.3 | 8.3 | 16.9 | 22.8 | 9.6 |
| 62.6 to 65.2 | 0.2 | 1.1 | 2.4 | 4.9 | 7.4 | 3.0 |
| 65.2 to 67.8 | 0.7 | 4.7 | 11.7 | 21.2 | 32.3 | 13.2 |
| 67.8 to 70.4 | 0.1 | 1.0 | 2.9 | 4.7 | 7.4 | 3.0 |
| 75.6 to 78.2 | 0.2 | 1.3 | 3.0 | 5.5 | 8.4 | 3.4 |
| 78.2 to 80.8 | 0.5 | 3.1 | 8.0 | 15.1 | 21.7 | 9.0 |
| 80.8 to 83.4 | 0.2 | 1.6 | 4.0 | 7.0 | 10.9 | 4.4 |
| 83.4 to 86.0 | 0.2 | 1.6 | 3.9 | 6.9 | 10.4 | 4.3 |
| 86.0 to 88.7 | 0.2 | 1.4 | 3.7 | 6.1 | 9.9 | 4.0 |
| 88.7 to 91.3 | 0.6 | 4.4 | 11.0 | 20.1 | 29.7 | 12.2 |
| 91.3 to 93.9 | 0.3 | 1.9 | 5.3 | 9.2 | 13.4 | 5.5 |
| 93.9 to 96.5 | 0.3 | 2.8 | 7.4 | 12.7 | 19.5 | 7.9 |
| 96.5 to 99.1 | 0.2 | 2.4 | 6.5 | 11.3 | 19.2 | 7.4 |
| 99.1 to 101.7 | 0.2 | 1.4 | 3.8 | 6.2 | 10.0 | 3.9 |
| 101.7 to 104.3 | 0.0 | 0.1 | 0.1 | 0.2 | 0.3 | 0.1 |
| 104.3 to 106.9 | 0.1 | 0.1 | 0.3 | 0.9 | 0.6 | 0.4 |
| 106.9 to 109.5 | 0.6 | 2.3 | 5.8 | 10.5 | 17.3 | 6.6 |
| 109.5 to 112.1 | 0.9 | 2.8 | 7.0 | 14.0 | 20.5 | 8.1 |
| 112.1 to 114.7 | 0.2 | 0.7 | 2.2 | 4.2 | 6.5 | 2.5 |

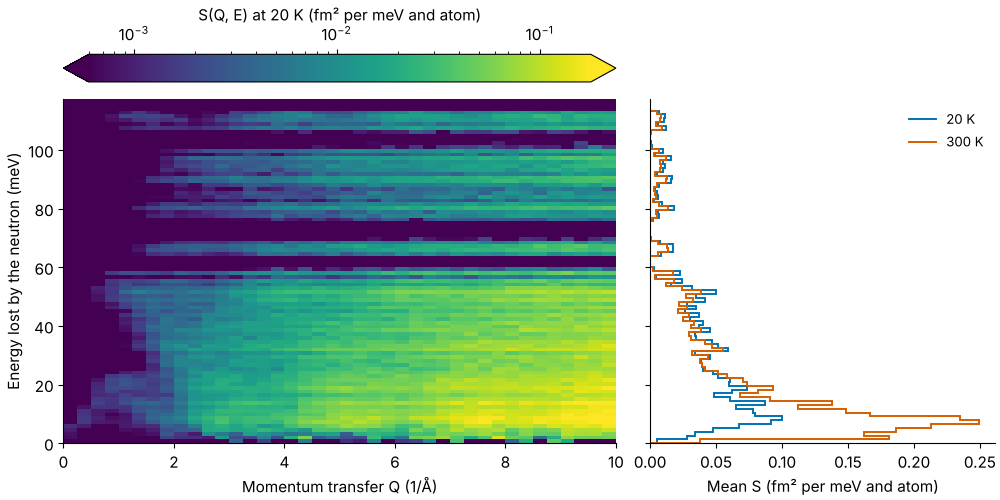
The coherent one-phonon scattering by a powder of S1 at 20 K (left, on a logarithmic scale), and its mean over Q from 2 to 10 1/Å at two temperatures (right). The speckle comes from sampling 100 vectors in each shell of Q.

These are the peaks of the mean spectrum at 20 K. A peak is a bin, 1.30 meV wide, that stands over three combined standard errors above the dip between it and any higher one. The search starts after the first bin that lies wholly above 0.1 THz, and at most the ten highest are listed.

| Energy (meV) | THz | S (fm² per meV and atom) | Standard error of S over ten batches of directions |
| --- | --- | --- | --- |
| 8.5 | 2.05 | 0.0999 | ±0.0015 |
| 13.7 | 3.31 | 0.0872 | ±0.0019 |
| 18.9 | 4.57 | 0.0733 | ±0.0011 |
| 29.3 | 7.09 | 0.0451 | ±0.0007 |
| 31.9 | 7.72 | 0.0589 | ±0.0015 |
| 38.5 | 9.30 | 0.0452 | ±0.0011 |
| 43.7 | 10.56 | 0.0369 | ±0.0008 |
| 46.3 | 11.19 | 0.0349 | ±0.0007 |
| 48.9 | 11.82 | 0.0416 | ±0.0010 |
| 51.5 | 12.45 | 0.0496 | ±0.0011 |

## Limits

The bars cover the sampling alone. Incoherent scattering, absorption, scattering by several phonons and the modes' widths are left out, as is which Q and E an instrument can reach. No separate long-range electric term is added to the phonons, so the splitting of longitudinal from transverse optical modes is missing at Γ and rough near it.
